# Isotope shifts of the vibrations: Na5SbO, polymorph S1

The nominal charges in Na5SbO are Na +1, Sb -3 and O -2.

The modes are from r²SCAN+rVV10, in our DFT code.

Changing an isotope changes the masses and leaves the force constants alone, so the shifts show which atoms each line belongs to. The dynamical matrix was built again from the force constants that were calculated for the vibrations at Γ, with each of the elements below in turn given another mass, and modes were paired by the overlap of their eigenvectors. A star marks a pair whose squared overlap is under 0.7, where the new mass mixes neighbouring modes and the shift means little. The masses are physical constants.

| Element | Usual mass (amu) | Substituted mass (amu) |
| --- | --- | --- |
| O | 15.999 | 17.999 |
| Sb | 121.760 | 122.904 |

| cm⁻¹ | Symmetry | O's share (%), and shift with ¹⁸O (cm⁻¹) | Sb's share (%), and shift with ¹²³Sb (cm⁻¹) |
| --- | --- | --- | --- |
| 41.0 | Ag | 7, -0.17 | 45, -0.09 |
| 45.2 | Au | 2, -0.06 | 39, -0.08 |
| 51.7 | B1g | 7, -0.22 | 45, -0.11 |
| 52.3 | B1u | 1, -0.02 | 70, -0.17 |
| 60.3 | B2g | 1, -0.02 | 57, -0.16 |
| 62.8 | B2u | 0, 0.00 | 2, -0.01 |
| 71.3 | Au | 0, 0.00 | 33, -0.11 |
| 75.2 | B3g | 3, -0.13 | 2, -0.01 |
| 75.5 | Ag | 1, -0.05 | 10, -0.04 |
| 75.8 | B1g | 1, -0.04 | 3, -0.01 |
| 76.8 | B3g | 0, -0.02 | 64, -0.23 |
| 78.2 | B3u | 1, -0.05 | 81, -0.30 |
| 79.5 | B2g | 0, -0.02 | 88, -0.33 |
| 89.7 | B3u | 2, -0.11 | 10, -0.04 |
| 91.3 | Ag | 1, -0.04 | 95, -0.40 |
| 92.4 | B1u | 1, -0.03 | 37, -0.16 |
| 95.2 | B3u | 6, -0.36 | 50, -0.22 |
| 98.5 | Ag | 7, -0.40 | 49, -0.22 |
| 99.3 | B2g | 1, -0.07 | 38, -0.18 |
| 101.9 | B1g | 1, -0.08 | 20, -0.09 |
| 102.3 | B2u | 2, -0.14 | 16, -0.08 |
| 102.5 | B3g | 0, 0.00 | 15, -0.07 |
| 106.4 | Au | 0, -0.02 | 1, -0.01 |
| 109.5 | B1u | 1, -0.08 | 31, -0.16 |
| 113.5 | B2g | 16, -1.16 | 10, -0.05 |
| 115.4 | B2u | 3, -0.19 | 18, -0.10 |
| 119.8 | B1g | 1, -0.11 | 21, -0.12 |
| 121.0 | B3g | 1, -0.05 | 15, -0.09 |
| 123.8 | B3u | 2, -0.15 | 0, 0.00 |
| 128.7 | B1u | 4, -0.36 | 13, -0.08 |
| 130.0 | Au | 2, -0.16 | 24, -0.15 |
| 132.5 | B1g | 0, -0.01 | 5, -0.03 |
| 140.4 | B2g | 0, -0.01 | 5, -0.03 |
| 142.0 | Ag | 1, -0.13 | 1, 0.00 |
| 143.3 | B2u | 1, -0.07 | 0, 0.00 |
| 148.1 | B2u | 0, -0.04 | 16, -0.11 |
| 148.2 | Ag | 4, -0.39 | 0, 0.00 |
| 155.8 | B3u | 5, -0.48 | 0, 0.00 |
| 157.8 | Au | 3, -0.28 | 2, -0.01 |
| 159.6 | B1g | 2, -0.19 | 6, -0.04 |
| 171.2 | B3u | 8, -0.84 | 9, -0.07 |
| 171.3 | B2g | 0, -0.04 | 0, 0.00 |
| 176.3 | Ag | 3, -0.39 | 1, 0.00 |
| 179.3 | Au | 1, -0.11 | 0, 0.00 |
| 180.0 | B3g | 3, -0.41 | 3, -0.03 |
| 185.1 | B1u | 2, -0.29 | 0, 0.00 |
| 185.3 | B3g | 0, -0.03 | 0, 0.00 |
| 198.8 | Ag | 8, -1.01 | 0, 0.00 |
| 198.9 | B2u | 2, -0.22 | 0, 0.00 |
| 205.9 | B1g | 2, -0.31 | 0, 0.00 |
| 206.9 | B2u | 0, -0.04 | 0, 0.00 |
| 210.2 | B3g | 4, -0.52 | 0, 0.00 |
| 210.3 | Au | 2, -0.34 | 1, -0.01 |
| 211.2 | B2g | 3, -0.40 | 0, 0.00 |
| 213.6 | B1g | 0, 0.00 | 0, 0.00 |
| 214.1 | B3u | 5, -0.71 | 0, 0.00 |
| 214.2 | B1u | 4, -0.54 | 0, 0.00 |
| 221.2 | B2g | 8, -1.06 | 0, 0.00 |
| 227.3 | B1u | 9, -1.33 | 0, 0.00 |
| 233.1 | Ag | 6, -0.83 | 0, 0.00 |
| 234.5 | B3u | 3, -0.40 | 1, -0.01 |
| 239.6 | B1u | 0, -0.02 | 0, 0.00 |
| 243.3 | Au | 11, -1.71 | 0, 0.00 |
| 243.5 | B3g | 11, -1.72 | 0, 0.00 |
| 247.4 | B2g | 0, -0.06 | 0, 0.00 |
| 259.1 | Ag | 22, -4.26 | 0, 0.00 |
| 263.2 | B3u | 14, -3.02 | 0, 0.00 |
| 279.1 | B1u | 3, -0.59 | 0, 0.00 |
| 283.3 | B2g | 2, -0.45 | 0, 0.00 |
| 293.2 | B3u | 66, -9.98 | 0, 0.00 |
| 294.3 | Ag | 61, -9.08 | 0, 0.00 |
| 306.6 | B1u | 91, -15.90 | 0, 0.00 |
| 315.9 | B2g | 93, -16.49 | 0, 0.00 |
| 341.6 | Au | 79, -15.06 | 0, 0.00 |
| 342.4 | B3g | 78, -14.89 | 0, 0.00 |
| 356.1 | B1g | 85, -17.24 | 0, 0.00 |
| 356.3 | B2u | 86, -17.33 | 0, 0.00 |
| 362.5 | Ag | 80, -16.28 | 0, 0.00 |
| 363.2 | B1u | 77, -15.69 | 0, 0.00 |
| 366.2 | B3u | 83, -17.10 | 0, 0.00 |
| 385.9 | B2g | 76, -16.49 | 0, 0.00 |

For a small change of mass, or a mode that the element dominates, and unless the mode mixes with a near one of its own symmetry, a shift is close to ω[√(1 − s(1 − m/m′)) − 1], where m and m′ are the two masses and s is the element's share of the kinetic energy. That is exact for a diatomic molecule, and for any mode to first order in the change of mass. For the mode at 356 cm⁻¹ (B2u) with ¹⁸O that is 356.3 × [√(1 − 0.856 × 0.1111) − 1] = -17.37 cm⁻¹, against -17.33 from the whole matrix. The shifts are harmonic, and leave out the change of volume and the disorder of a mixture of isotopes.

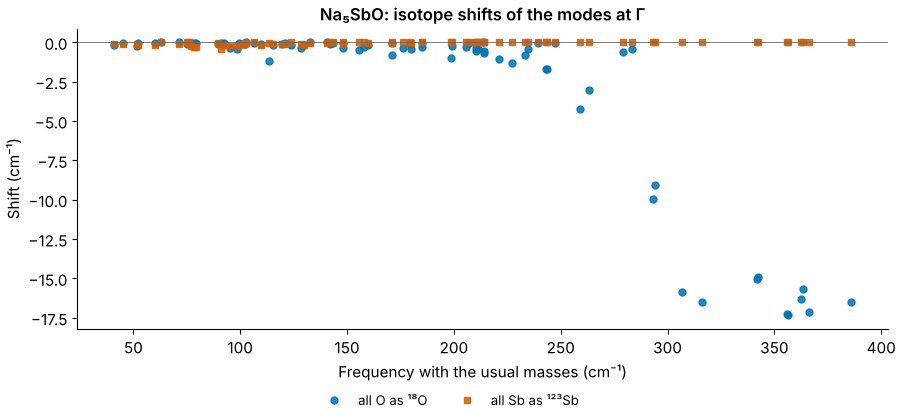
How far each real mode at Γ of polymorph S1 of Na5SbO moves when all atoms of one element are given another isotope's mass.
